# The search for the structures of CsRbZn3AuH9

The nominal charges in CsRbZn3AuH9 are Cs +1, Rb +1, Zn +2, Au +1 and H -1. A search relaxed 37345 starts, in cells of up to 60 atoms, and found 3617 distinct states, numbered from the lowest. These energies come from a learned interatomic potential, not from DFT, and are for static structures at zero pressure. They are in meV per atom above the lowest state. A structure is given by its space group, its conventional cell in Å and degrees, and one atom of each site, with its Wyckoff position and fractional coordinates. Wave vectors and meshes refer to the primitive cell that was calculated, which isn't always the one printed. An atom's neighbours are those within 1.2 times the distance of its nearest, with each distance scaled by the two atoms' covalent radii, and any within the sum of those radii.

## The course of the search

Of the states, 151 lie within 5 meV/atom of the lowest, 231 within 10, 1390 within 25, 2723 within 50 and 3575 within 100. After the first search, 3 more lineages each began from starts of their own, and then all were merged. Before the merger the first search ended at +0.6 meV/atom, and the others at +12.4, +10.8 and +12.4. No start reached the lowest state directly: it came from changing or reordering another, so a lower state may well exist. Within 50 meV/atom of it, starts reached 2709 states, 2086 of them only once and 188 twice. By the Chao1 estimate about 11506 more in that range were missed.

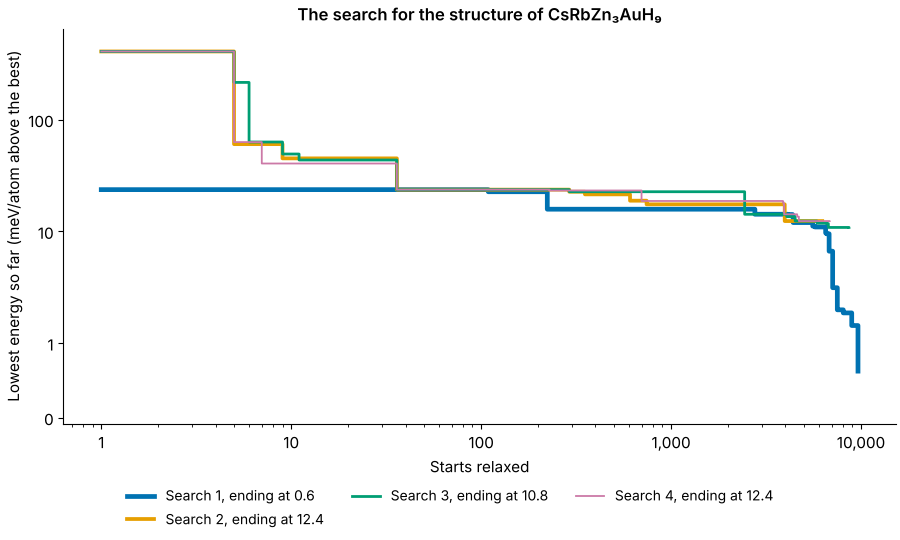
The lowest energy against the number of starts in 4 independent searches, which ended at 0.6, 12.4, 10.8 and 12.4 meV/atom above the lowest state. The first search's last step came from reordering its atoms. They were then merged, and 5,940 more starts, not shown, lowered it by 0.6 meV/atom. The energy axis is linear up to 1 meV/atom and logarithmic above.

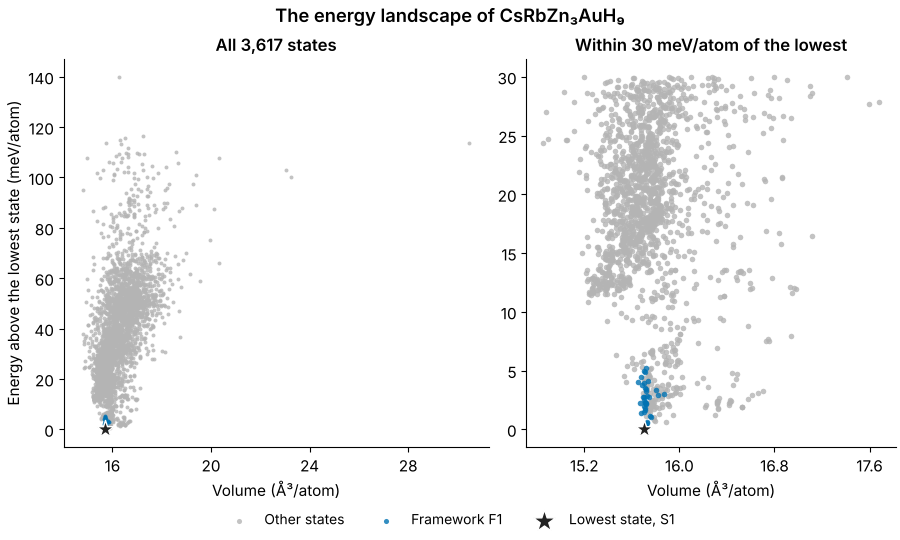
The energy and volume of the 3,617 states that the search relaxed fully, of which 1,729 lie within 30 meV/atom of the lowest. The lowest, S1, has space group P1 and 15.71 Å³/atom. Only the lower starts were followed to the end, so high states are under-counted. A framework's colour marks any state that loosely matches its geometry, in a cell of any size.

## The low-lying structures

S1, with 60 atoms in the cell that was calculated:
P1; a 8.030, b 10.869, c 11.552, α 72.8, β 84.1, γ 78.4
Cs 0.574 0.504 0.963
Cs 0.601 0.773 0.516
Cs 0.105 0.274 0.016
Cs 0.021 0.802 0.864
Rb 0.307 0.796 0.193
Rb 0.808 0.294 0.694
Rb 0.521 0.309 0.379
Rb 0.052 0.105 0.416
Zn 0.041 0.537 0.707
Zn 0.014 0.448 0.404
Zn 0.765 0.619 0.165
Zn 0.083 0.537 0.177
Zn 0.355 0.462 0.728
Zn 0.617 0.130 0.986
Zn 0.538 0.050 0.213
Zn 0.512 0.954 0.910
Zn 0.267 0.111 0.666
Zn 0.582 0.042 0.682
Zn 0.854 0.963 0.239
Zn 0.123 0.618 0.480
H 0.106 0.022 0.942
H 0.811 0.324 0.204
H 0.414 0.775 0.782
H 0.795 0.261 0.198
H 0.017 0.036 0.968
H 0.394 0.722 0.759
H 0.890 0.482 0.796
H 0.426 0.323 0.871
H 0.196 0.556 0.797
H 0.137 0.387 0.279
H 0.920 0.524 0.091
H 0.356 0.873 0.939
H 0.498 0.199 0.108
H 0.522 0.527 0.691
H 0.772 0.214 0.950
H 0.693 0.764 0.024
H 0.230 0.598 0.088
H 0.602 0.548 0.207
H 0.228 0.876 0.594
H 0.863 0.930 0.580
H 0.627 0.511 0.446
H 0.918 0.870 0.569
H 0.211 0.826 0.566
H 0.540 0.525 0.475
H 0.379 0.997 0.295
H 0.938 0.817 0.373
H 0.692 0.058 0.309
H 0.645 0.897 0.787
H 0.428 0.013 0.601
H 0.865 0.358 0.434
H 0.998 0.679 0.599
H 0.013 0.038 0.200
H 0.290 0.687 0.446
H 0.219 0.250 0.518
H 0.714 0.119 0.588
H 0.093 0.053 0.694
Au 0.415 0.207 0.798
Au 0.705 0.876 0.101
Au 0.922 0.706 0.296
Au 0.209 0.366 0.595
Cs has 11 to 15 H at 2.97–3.58 Å (uncounted ones from 3.62); Rb has 6 to 13 H at 2.79–3.34 Å (uncounted ones from 3.37); Zn has 2 or 3 H at 1.60–1.92 Å (uncounted ones from 1.93); Au has 1 H at 1.73 Å; H–H contacts of 0.75 Å.
Volume 15.71 Å³/atom. Energy 0.0 meV/atom.
By those neighbours, the Cs polyhedra share edges and faces with one another and form sheets; the Rb polyhedra share corners, edges and faces with one another and form sheets; the Zn polyhedra share corners with one another and form isolated groups; no two Au share an anion. All the bonds between cations and anions together form a three-dimensional network.

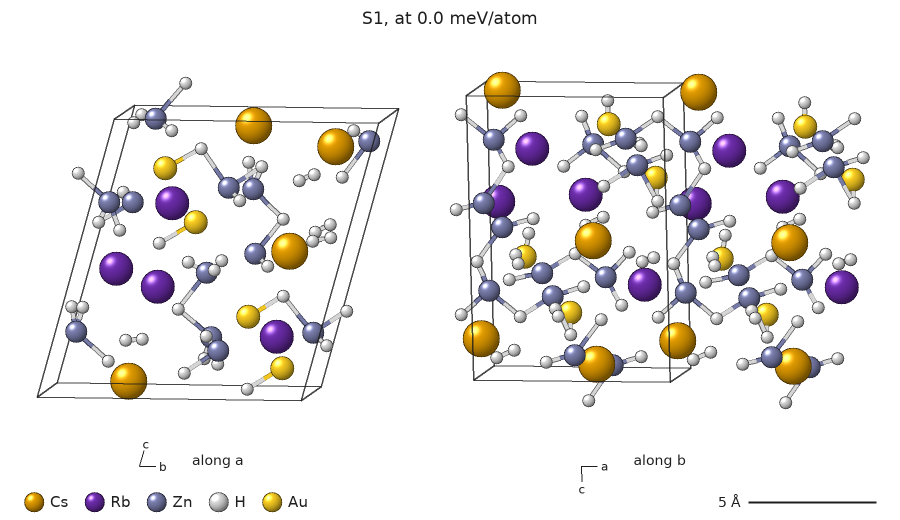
S1, at 0.0 meV/atom, seen along a (left) and along b (right), with its conventional cell outlined. The bonds of Cs and Rb are left out.

S2, with 60 atoms in the cell that was calculated:
P1; a 8.034, b 10.938, c 11.428, α 73.3, β 84.8, γ 78.5
Cs 0.604 0.776 0.524
Cs 0.507 0.316 0.369
Cs 0.114 0.268 0.019
Cs 0.027 0.802 0.863
Rb 0.313 0.791 0.194
Rb 0.588 0.486 0.963
Rb 0.808 0.293 0.694
Rb 0.045 0.104 0.419
Zn 0.039 0.538 0.711
Zn 0.005 0.449 0.403
Zn 0.769 0.623 0.150
Zn 0.084 0.534 0.175
Zn 0.354 0.464 0.728
Zn 0.620 0.131 0.986
Zn 0.544 0.046 0.214
Zn 0.510 0.960 0.907
Zn 0.263 0.115 0.665
Zn 0.579 0.047 0.678
Zn 0.859 0.958 0.240
Zn 0.118 0.618 0.481
H 0.099 0.026 0.939
H 0.819 0.322 0.197
H 0.431 0.757 0.807
H 0.801 0.260 0.189
H 0.011 0.040 0.965
H 0.413 0.706 0.780
H 0.889 0.482 0.800
H 0.427 0.326 0.871
H 0.196 0.557 0.798
H 0.124 0.383 0.278
H 0.927 0.527 0.079
H 0.350 0.885 0.938
H 0.503 0.196 0.111
H 0.522 0.528 0.693
H 0.773 0.216 0.954
H 0.696 0.769 0.014
H 0.244 0.583 0.095
H 0.606 0.552 0.186
H 0.233 0.870 0.606
H 0.869 0.928 0.587
H 0.623 0.534 0.431
H 0.924 0.869 0.574
H 0.217 0.818 0.580
H 0.534 0.550 0.456
H 0.384 0.996 0.295
H 0.936 0.811 0.374
H 0.700 0.052 0.311
H 0.639 0.902 0.782
H 0.423 0.023 0.593
H 0.852 0.364 0.433
H 0.993 0.679 0.602
H 0.020 0.031 0.202
H 0.284 0.687 0.449
H 0.198 0.254 0.520
H 0.716 0.118 0.587
H 0.094 0.053 0.695
Au 0.416 0.211 0.797
Au 0.708 0.877 0.097
Au 0.921 0.704 0.292
Au 0.202 0.368 0.596
Cs has 11 or 15 H at 2.97–3.55 Å (uncounted ones from 3.56); Rb has 6 or 12 H at 2.77–3.34 Å (uncounted ones from 3.33); Zn has 2 or 3 H at 1.60–1.92 Å (uncounted ones from 1.93); Au has 1 H at 1.72–1.73 Å; H–H contacts of 0.75 Å.
Volume 15.70 Å³/atom. Energy 0.0 meV/atom.
By those neighbours, the Cs polyhedra share corners, edges and faces with one another and form a three-dimensional network; the Rb polyhedra share corners, edges and faces with one another and form sheets; the Zn polyhedra share corners with one another and form isolated groups; no two Au share an anion. All the bonds between cations and anions together form a three-dimensional network.

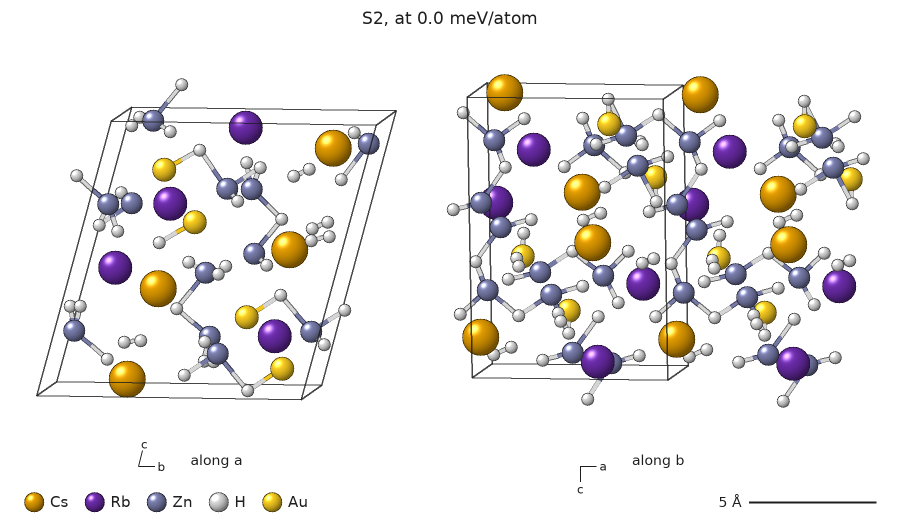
S2, at 0.0 meV/atom, seen along a (left) and along b (right), with its conventional cell outlined. The bonds of Cs and Rb are left out.

S3, with 60 atoms in the cell that was calculated:
P1; a 8.040, b 10.861, c 11.550, α 72.8, β 84.2, γ 78.5
Cs 0.570 0.504 0.963
Cs 0.607 0.775 0.520
Cs 0.512 0.310 0.373
Cs 0.024 0.802 0.868
Rb 0.313 0.793 0.197
Rb 0.805 0.292 0.695
Rb 0.093 0.275 0.009
Rb 0.048 0.104 0.416
Zn 0.038 0.537 0.709
Zn 0.008 0.447 0.406
Zn 0.771 0.620 0.161
Zn 0.086 0.533 0.180
Zn 0.351 0.460 0.730
Zn 0.612 0.130 0.988
Zn 0.544 0.046 0.216
Zn 0.510 0.952 0.912
Zn 0.264 0.109 0.667
Zn 0.579 0.041 0.684
Zn 0.862 0.963 0.234
Zn 0.121 0.616 0.482
H 0.103 0.038 0.931
H 0.826 0.324 0.194
H 0.413 0.775 0.781
H 0.809 0.260 0.189
H 0.015 0.050 0.960
H 0.390 0.723 0.758
H 0.891 0.479 0.801
H 0.408 0.321 0.877
H 0.194 0.558 0.796
H 0.130 0.383 0.283
H 0.927 0.522 0.089
H 0.355 0.870 0.944
H 0.495 0.196 0.112
H 0.521 0.521 0.694
H 0.763 0.218 0.952
H 0.697 0.764 0.022
H 0.240 0.591 0.097
H 0.606 0.551 0.202
H 0.230 0.876 0.590
H 0.868 0.928 0.588
H 0.628 0.522 0.442
H 0.923 0.869 0.576
H 0.217 0.826 0.560
H 0.540 0.538 0.469
H 0.391 0.990 0.303
H 0.943 0.818 0.370
H 0.702 0.057 0.307
H 0.640 0.896 0.788
H 0.427 0.016 0.599
H 0.857 0.360 0.436
H 0.993 0.678 0.600
H 0.020 0.041 0.193
H 0.289 0.683 0.450
H 0.203 0.248 0.523
H 0.715 0.115 0.593
H 0.095 0.046 0.696
Au 0.409 0.205 0.802
Au 0.709 0.876 0.100
Au 0.925 0.706 0.294
Au 0.202 0.364 0.598
Cs has 10 to 15 H at 2.93–3.61 Å (uncounted ones from 3.60); Rb has 6 to 13 H at 2.77–3.41 Å (uncounted ones from 3.35); Zn has 2 or 3 H at 1.60–1.93 Å (uncounted ones from 1.93); Au has 1 H at 1.73 Å; H–H contacts of 0.75 Å.
Volume 15.72 Å³/atom. Energy +0.2 meV/atom.
By those neighbours, the Cs polyhedra share corners, edges and faces with one another and form a three-dimensional network; the Rb polyhedra share corners, edges and faces with one another and form chains; the Zn polyhedra share corners with one another and form isolated groups; no two Au share an anion. All the bonds between cations and anions together form a three-dimensional network.

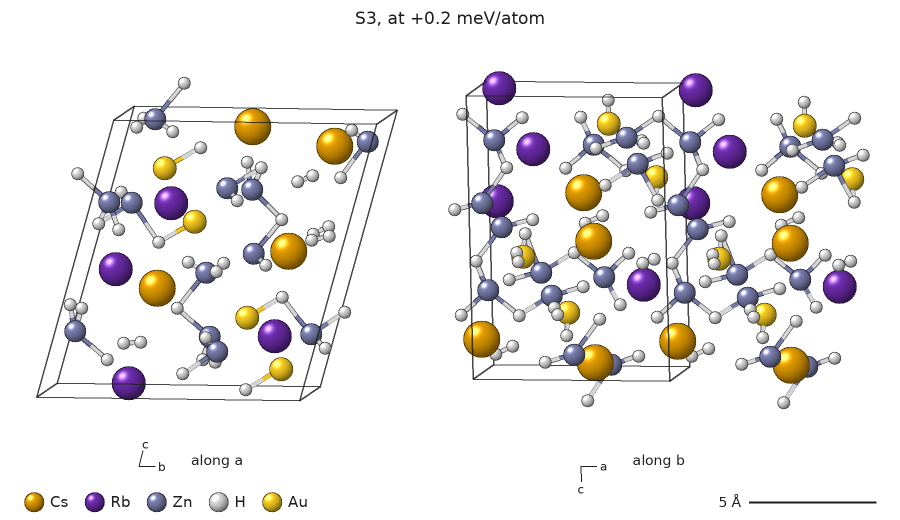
S3, at +0.2 meV/atom, seen along a (left) and along b (right), with its conventional cell outlined. The bonds of Cs and Rb are left out.

S4, with 60 atoms in the cell that was calculated:
P1; a 8.016, b 10.911, c 11.529, α 72.9, β 84.0, γ 78.4
Cs 0.608 0.777 0.524
Cs 0.515 0.311 0.372
Cs 0.033 0.804 0.873
Cs 0.056 0.092 0.417
Rb 0.321 0.786 0.196
Rb 0.581 0.484 0.966
Rb 0.809 0.292 0.696
Rb 0.098 0.274 0.010
Zn 0.035 0.540 0.710
Zn 0.008 0.451 0.404
Zn 0.774 0.619 0.151
Zn 0.090 0.531 0.177
Zn 0.351 0.468 0.728
Zn 0.612 0.132 0.987
Zn 0.546 0.042 0.214
Zn 0.507 0.960 0.909
Zn 0.263 0.117 0.666
Zn 0.578 0.049 0.681
Zn 0.865 0.961 0.227
Zn 0.117 0.622 0.480
H 0.092 0.052 0.919
H 0.825 0.322 0.189
H 0.440 0.755 0.811
H 0.808 0.259 0.184
H 0.005 0.063 0.949
H 0.421 0.705 0.785
H 0.890 0.479 0.803
H 0.405 0.330 0.875
H 0.191 0.566 0.792
H 0.129 0.383 0.282
H 0.936 0.523 0.081
H 0.346 0.885 0.942
H 0.490 0.191 0.113
H 0.524 0.525 0.695
H 0.760 0.222 0.955
H 0.695 0.764 0.016
H 0.251 0.583 0.096
H 0.613 0.545 0.189
H 0.238 0.860 0.622
H 0.871 0.921 0.610
H 0.617 0.538 0.428
H 0.923 0.860 0.598
H 0.222 0.807 0.598
H 0.528 0.554 0.452
H 0.399 0.980 0.303
H 0.939 0.817 0.365
H 0.708 0.056 0.301
H 0.635 0.904 0.786
H 0.424 0.025 0.596
H 0.853 0.367 0.437
H 0.983 0.679 0.599
H 0.026 0.034 0.182
H 0.279 0.696 0.451
H 0.199 0.257 0.522
H 0.718 0.118 0.590
H 0.095 0.053 0.698
Au 0.410 0.213 0.800
Au 0.708 0.875 0.094
Au 0.924 0.705 0.289
Au 0.203 0.371 0.597
Cs has 11 to 15 H at 2.89–3.57 Å (uncounted ones from 3.54); Rb has 6 to 12 H at 2.79–3.41 Å (uncounted ones from 3.47); Zn has 2 or 3 H at 1.60–1.93 Å (uncounted ones from 1.92); Au has 1 H at 1.72–1.73 Å; H–H contacts of 0.75 Å.
Volume 15.72 Å³/atom. Energy +0.4 meV/atom.
By those neighbours, the Cs polyhedra share edges and faces with one another and form sheets; the Rb polyhedra share corners, edges and faces with one another and form sheets; the Zn polyhedra share corners with one another and form isolated groups; no two Au share an anion. All the bonds between cations and anions together form a three-dimensional network.

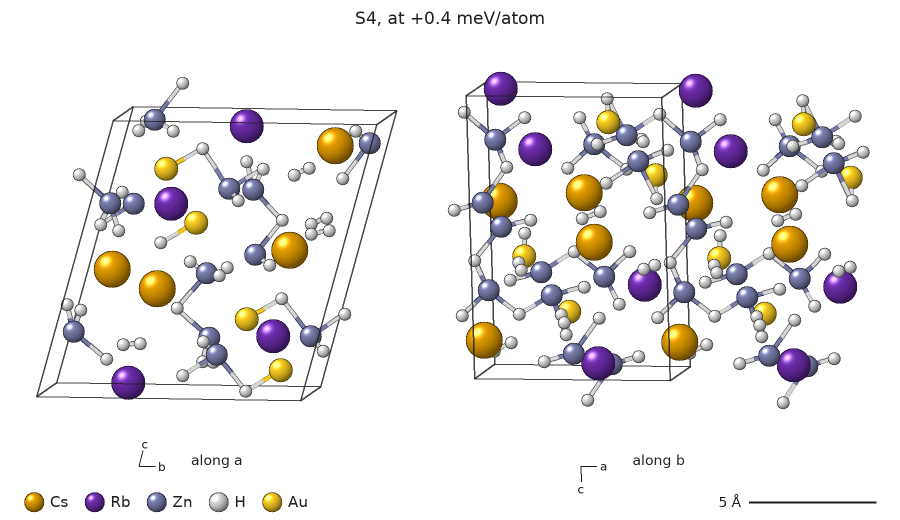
S4, at +0.4 meV/atom, seen along a (left) and along b (right), with its conventional cell outlined. The bonds of Cs and Rb are left out.

S5, with 60 atoms in the cell that was calculated:
P1; a 8.024, b 10.868, c 11.575, α 72.7, β 84.3, γ 78.6
Cs 0.576 0.508 0.959
Cs 0.512 0.316 0.376
Cs 0.114 0.269 0.020
Cs 0.026 0.797 0.866
Rb 0.306 0.794 0.196
Rb 0.811 0.291 0.699
Rb 0.587 0.783 0.513
Rb 0.038 0.104 0.423
Zn 0.046 0.534 0.713
Zn 0.006 0.446 0.410
Zn 0.768 0.621 0.160
Zn 0.082 0.534 0.183
Zn 0.362 0.462 0.723
Zn 0.618 0.130 0.988
Zn 0.539 0.047 0.215
Zn 0.513 0.953 0.912
Zn 0.268 0.108 0.670
Zn 0.584 0.040 0.684
Zn 0.853 0.959 0.244
Zn 0.118 0.616 0.484
H 0.107 0.017 0.947
H 0.817 0.323 0.197
H 0.421 0.778 0.773
H 0.798 0.260 0.191
H 0.019 0.031 0.974
H 0.399 0.725 0.751
H 0.901 0.475 0.806
H 0.433 0.324 0.868
H 0.206 0.556 0.795
H 0.125 0.382 0.286
H 0.925 0.524 0.090
H 0.359 0.869 0.942
H 0.497 0.197 0.110
H 0.528 0.530 0.683
H 0.774 0.213 0.955
H 0.700 0.766 0.021
H 0.239 0.588 0.100
H 0.603 0.553 0.199
H 0.226 0.878 0.591
H 0.853 0.923 0.583
H 0.627 0.546 0.428
H 0.906 0.862 0.571
H 0.211 0.828 0.562
H 0.538 0.559 0.455
H 0.381 0.994 0.299
H 0.920 0.812 0.381
H 0.693 0.056 0.311
H 0.645 0.896 0.790
H 0.431 0.014 0.601
H 0.853 0.360 0.441
H 0.995 0.676 0.604
H 0.016 0.030 0.208
H 0.280 0.690 0.448
H 0.202 0.247 0.526
H 0.720 0.116 0.594
H 0.099 0.044 0.700
Au 0.418 0.206 0.799
Au 0.707 0.876 0.102
Au 0.917 0.703 0.300
Au 0.206 0.364 0.599
Cs has 10 to 14 H at 2.93–3.56 Å (uncounted ones from 3.63); Rb has 6 to 13 H at 2.79–3.29 Å (uncounted ones from 3.35); Zn has 2 or 3 H at 1.60–1.92 Å (uncounted ones from 1.92); Au has 1 H at 1.72–1.73 Å; H–H contacts of 0.75 Å.
Volume 15.73 Å³/atom. Energy +0.6 meV/atom.
By those neighbours, the Cs polyhedra share edges and faces with one another and form sheets; the Rb polyhedra share corners, edges and faces with one another and form sheets; the Zn polyhedra share corners with one another and form isolated groups; no two Au share an anion. All the bonds between cations and anions together form a three-dimensional network.

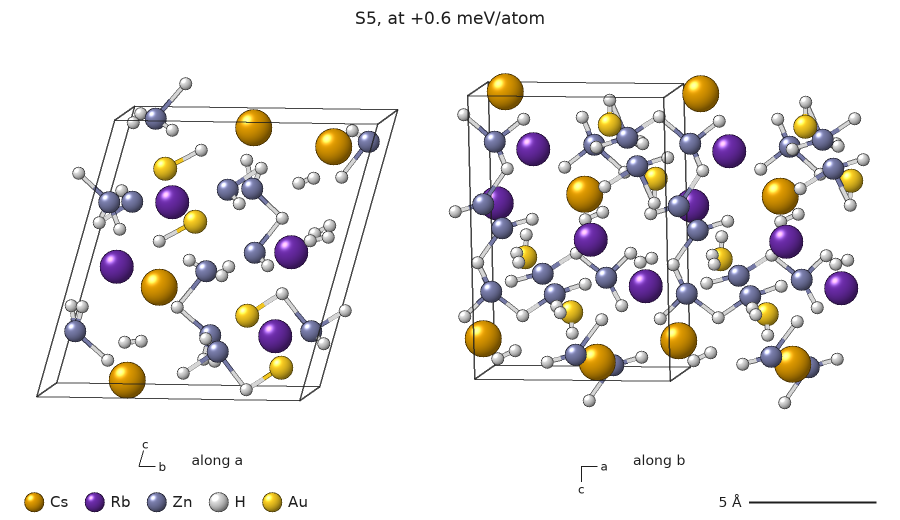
S5, at +0.6 meV/atom, seen along a (left) and along b (right), with its conventional cell outlined. The bonds of Cs and Rb are left out.

S6, with 60 atoms in the cell that was calculated:
P1; a 8.059, b 10.814, c 11.570, α 72.8, β 84.5, γ 78.6
Cs 0.572 0.517 0.956
Cs 0.613 0.777 0.521
Cs 0.506 0.314 0.373
Cs 0.107 0.273 0.014
Rb 0.312 0.797 0.196
Rb 0.804 0.294 0.694
Rb 0.030 0.798 0.872
Rb 0.037 0.106 0.419
Zn 0.041 0.539 0.707
Zn 0.009 0.447 0.407
Zn 0.773 0.622 0.161
Zn 0.086 0.535 0.181
Zn 0.354 0.461 0.728
Zn 0.620 0.132 0.985
Zn 0.546 0.049 0.212
Zn 0.519 0.950 0.910
Zn 0.263 0.104 0.673
Zn 0.580 0.040 0.683
Zn 0.860 0.964 0.239
Zn 0.127 0.615 0.481
H 0.110 0.008 0.948
H 0.811 0.328 0.192
H 0.393 0.784 0.774
H 0.793 0.265 0.186
H 0.024 0.018 0.980
H 0.371 0.731 0.750
H 0.887 0.488 0.793
H 0.429 0.322 0.871
H 0.196 0.557 0.797
H 0.132 0.383 0.284
H 0.927 0.523 0.091
H 0.370 0.862 0.943
H 0.504 0.200 0.108
H 0.519 0.528 0.690
H 0.774 0.216 0.948
H 0.715 0.767 0.018
H 0.237 0.593 0.095
H 0.605 0.558 0.199
H 0.239 0.883 0.571
H 0.882 0.925 0.606
H 0.635 0.522 0.444
H 0.936 0.865 0.592
H 0.224 0.835 0.540
H 0.548 0.539 0.469
H 0.388 0.998 0.296
H 0.944 0.818 0.373
H 0.700 0.058 0.309
H 0.648 0.894 0.786
H 0.425 0.013 0.602
H 0.857 0.361 0.434
H 0.005 0.680 0.596
H 0.019 0.039 0.200
H 0.297 0.679 0.446
H 0.199 0.242 0.529
H 0.712 0.116 0.590
H 0.098 0.036 0.707
Au 0.415 0.204 0.800
Au 0.714 0.878 0.099
Au 0.927 0.707 0.296
Au 0.202 0.361 0.600
Cs has 10 to 15 H at 2.95–3.58 Å (uncounted ones from 3.63); Rb has 6 to 13 H at 2.77–3.32 Å (uncounted ones from 3.38); Zn has 2 or 3 H at 1.60–1.92 Å (uncounted ones from 1.93); Au has 1 H at 1.72–1.73 Å; H–H contacts of 0.75 Å.
Volume 15.72 Å³/atom. Energy +0.6 meV/atom.
By those neighbours, the Cs polyhedra share corners, edges and faces with one another and form a three-dimensional network; the Rb polyhedra share corners, edges and faces with one another and form chains; the Zn polyhedra share corners with one another and form isolated groups; no two Au share an anion. All the bonds between cations and anions together form a three-dimensional network.

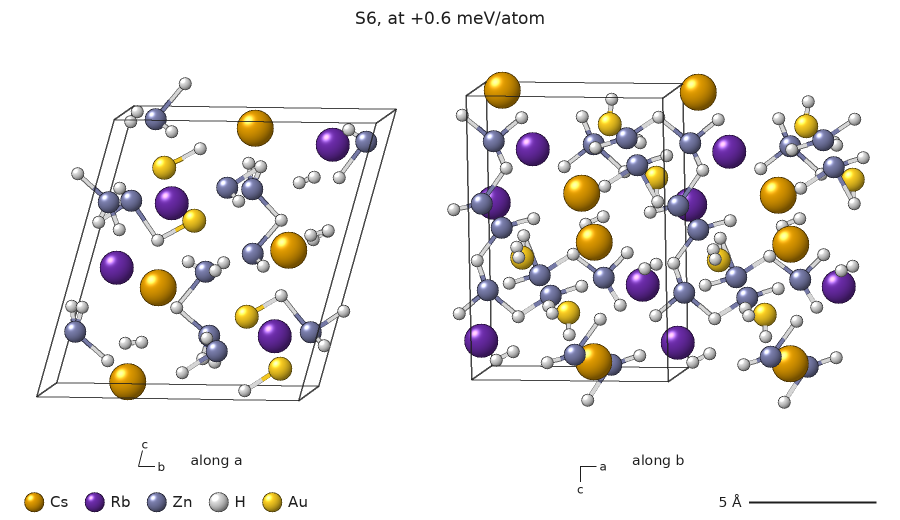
S6, at +0.6 meV/atom, seen along a (left) and along b (right), with its conventional cell outlined. The bonds of Cs and Rb are left out.

S7, with 60 atoms in the cell that was calculated:
P1; a 8.104, b 10.605, c 11.964, α 74.6, β 82.7, γ 74.4
Cs 0.493 0.345 0.378
Cs 0.100 0.246 0.020
Cs 0.558 0.507 0.970
Cs 0.046 0.073 0.433
Rb 0.295 0.797 0.201
Rb 0.801 0.289 0.697
Rb 0.986 0.828 0.841
Rb 0.631 0.739 0.586
Zn 0.017 0.555 0.708
Zn 0.984 0.446 0.423
Zn 0.779 0.617 0.161
Zn 0.086 0.520 0.210
Zn 0.332 0.467 0.731
Zn 0.620 0.135 0.974
Zn 0.501 0.079 0.183
Zn 0.515 0.950 0.915
Zn 0.272 0.105 0.673
Zn 0.590 0.019 0.696
Zn 0.801 0.970 0.248
Zn 0.084 0.625 0.487
H 0.099 0.962 0.984
H 0.797 0.329 0.197
H 0.374 0.778 0.813
H 0.789 0.260 0.198
H 0.010 0.977 0.012
H 0.356 0.727 0.786
H 0.851 0.516 0.782
H 0.409 0.331 0.866
H 0.164 0.574 0.795
H 0.117 0.369 0.313
H 0.954 0.503 0.111
H 0.363 0.872 0.959
H 0.494 0.225 0.079
H 0.496 0.530 0.691
H 0.777 0.208 0.935
H 0.732 0.754 0.021
H 0.261 0.557 0.150
H 0.612 0.556 0.193
H 0.433 0.891 0.390
H 0.241 0.847 0.620
H 0.603 0.591 0.417
H 0.220 0.794 0.598
H 0.386 0.838 0.420
H 0.511 0.606 0.440
H 0.312 0.058 0.225
H 0.850 0.833 0.385
H 0.620 0.084 0.293
H 0.636 0.869 0.798
H 0.441 0.997 0.612
H 0.833 0.365 0.456
H 0.976 0.705 0.605
H 0.965 0.034 0.214
H 0.242 0.695 0.440
H 0.198 0.241 0.536
H 0.752 0.062 0.620
H 0.107 0.043 0.713
Au 0.413 0.207 0.797
Au 0.702 0.877 0.097
Au 0.886 0.708 0.309
Au 0.188 0.367 0.605
Cs has 10 or 11 H at 2.94–3.51 Å (uncounted ones from 3.53); Rb has 6 to 13 H at 2.68–3.28 Å (uncounted ones from 3.24); Zn has 2 or 3 H at 1.60–1.91 Å; Au has 1 H at 1.73–1.74 Å; H–H contacts of 0.75 Å.
Volume 15.88 Å³/atom. Energy +0.6 meV/atom.
By those neighbours, the Cs polyhedra share corners, edges and faces with one another and form chains; the Rb polyhedra share corners and edges with one another and form a three-dimensional network; the Zn polyhedra share corners with one another and form isolated groups; no two Au share an anion. All the bonds between cations and anions together form a three-dimensional network.

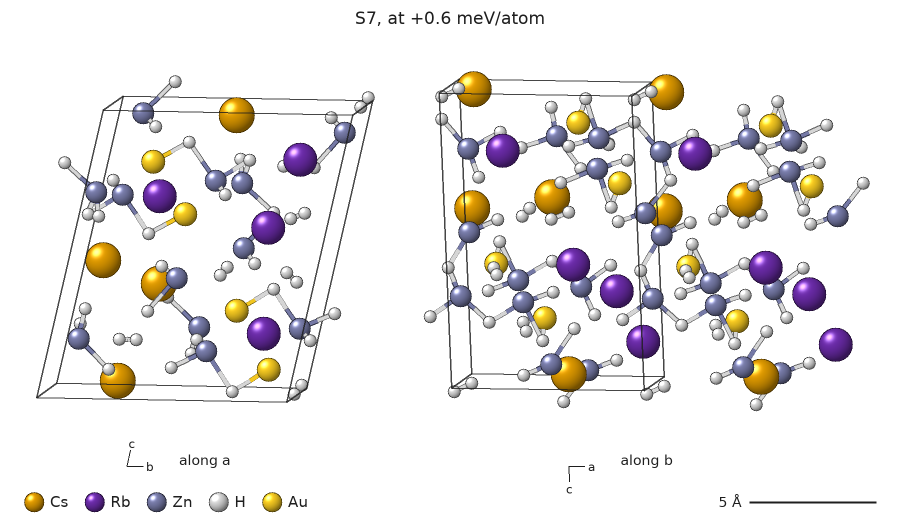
S7, at +0.6 meV/atom, seen along a (left) and along b (right), with its conventional cell outlined. The bonds of Cs and Rb are left out.

S8, with 60 atoms in the cell that was calculated:
P1; a 8.093, b 10.722, c 11.735, α 74.2, β 83.3, γ 75.6
Cs 0.498 0.334 0.383
Cs 0.104 0.264 0.024
Cs 0.015 0.806 0.876
Cs 0.047 0.063 0.440
Rb 0.291 0.799 0.197
Rb 0.571 0.479 0.977
Rb 0.803 0.289 0.695
Rb 0.634 0.743 0.590
Zn 0.021 0.550 0.710
Zn 0.986 0.447 0.414
Zn 0.757 0.621 0.157
Zn 0.072 0.533 0.194
Zn 0.337 0.466 0.729
Zn 0.618 0.134 0.975
Zn 0.500 0.077 0.189
Zn 0.507 0.954 0.910
Zn 0.264 0.108 0.672
Zn 0.584 0.029 0.687
Zn 0.802 0.967 0.248
Zn 0.085 0.623 0.484
H 0.105 0.000 0.978
H 0.800 0.326 0.201
H 0.418 0.745 0.829
H 0.791 0.258 0.199
H 0.018 0.014 0.008
H 0.402 0.694 0.801
H 0.857 0.509 0.790
H 0.415 0.330 0.866
H 0.173 0.565 0.798
H 0.117 0.381 0.295
H 0.928 0.518 0.097
H 0.348 0.882 0.945
H 0.496 0.223 0.084
H 0.502 0.528 0.689
H 0.775 0.210 0.940
H 0.691 0.763 0.020
H 0.232 0.581 0.115
H 0.596 0.552 0.190
H 0.429 0.887 0.395
H 0.251 0.839 0.634
H 0.604 0.586 0.420
H 0.228 0.785 0.615
H 0.384 0.832 0.424
H 0.514 0.599 0.446
H 0.311 0.057 0.231
H 0.856 0.827 0.385
H 0.625 0.076 0.300
H 0.638 0.882 0.790
H 0.428 0.004 0.607
H 0.837 0.362 0.445
H 0.980 0.698 0.606
H 0.964 0.034 0.214
H 0.243 0.693 0.439
H 0.190 0.246 0.531
H 0.730 0.086 0.600
H 0.098 0.047 0.712
Au 0.412 0.210 0.795
Au 0.688 0.879 0.099
Au 0.881 0.708 0.305
Au 0.186 0.368 0.602
Cs has 10 to 12 H at 2.92–3.50 Å (uncounted ones from 3.52); Rb has 6 to 13 H at 2.70–3.38 Å (uncounted ones from 3.25); Zn has 2 or 3 H at 1.60–1.91 Å (uncounted ones from 1.93); Au has 1 H at 1.72–1.74 Å; H–H contacts of 0.75 Å.
Volume 15.79 Å³/atom. Energy +0.7 meV/atom.
By those neighbours, the Cs polyhedra share corners, edges and faces with one another and form sheets; the Rb polyhedra share corners, edges and faces with one another and form chains; the Zn polyhedra share corners with one another and form isolated groups; no two Au share an anion. All the bonds between cations and anions together form a three-dimensional network.

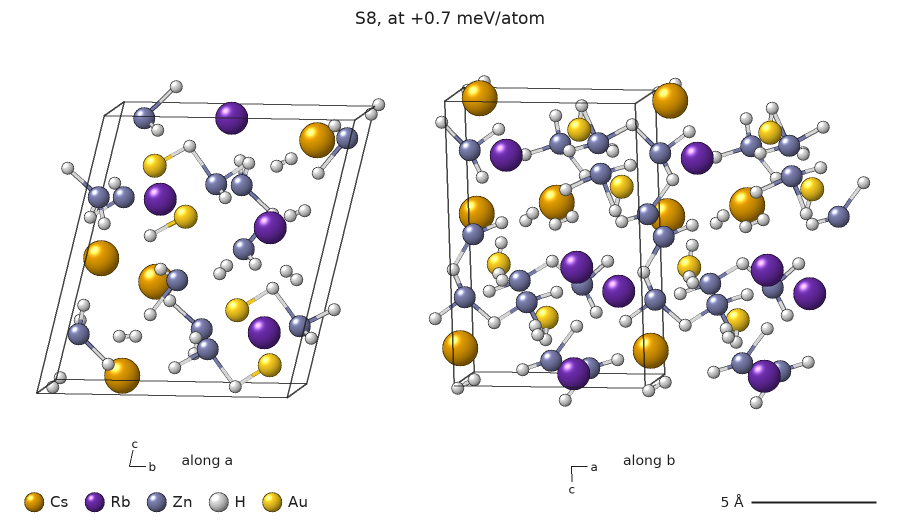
S8, at +0.7 meV/atom, seen along a (left) and along b (right), with its conventional cell outlined. The bonds of Cs and Rb are left out.

S9, with 60 atoms in the cell that was calculated:
P1; a 8.091, b 10.714, c 11.748, α 74.3, β 83.5, γ 75.3
Cs 0.496 0.341 0.380
Cs 0.104 0.265 0.022
Cs 0.562 0.503 0.968
Cs 0.012 0.806 0.875
Rb 0.290 0.803 0.202
Rb 0.807 0.283 0.697
Rb 0.638 0.740 0.584
Rb 0.042 0.085 0.433
Zn 0.027 0.542 0.712
Zn 0.987 0.445 0.417
Zn 0.758 0.623 0.164
Zn 0.072 0.534 0.197
Zn 0.343 0.459 0.727
Zn 0.618 0.134 0.978
Zn 0.501 0.081 0.192
Zn 0.511 0.947 0.914
Zn 0.274 0.100 0.671
Zn 0.593 0.019 0.691
Zn 0.804 0.970 0.255
Zn 0.090 0.616 0.487
H 0.110 0.992 0.986
H 0.797 0.331 0.197
H 0.398 0.770 0.796
H 0.787 0.264 0.195
H 0.023 0.008 0.016
H 0.377 0.719 0.771
H 0.866 0.500 0.792
H 0.423 0.321 0.867
H 0.180 0.558 0.798
H 0.117 0.381 0.297
H 0.927 0.520 0.101
H 0.355 0.870 0.950
H 0.497 0.226 0.085
H 0.507 0.522 0.688
H 0.779 0.205 0.941
H 0.695 0.766 0.025
H 0.231 0.584 0.121
H 0.595 0.559 0.198
H 0.409 0.893 0.399
H 0.207 0.860 0.619
H 0.610 0.585 0.421
H 0.182 0.807 0.598
H 0.368 0.836 0.429
H 0.519 0.598 0.446
H 0.312 0.063 0.235
H 0.864 0.828 0.390
H 0.626 0.080 0.304
H 0.641 0.871 0.796
H 0.440 0.995 0.609
H 0.840 0.358 0.446
H 0.984 0.689 0.608
H 0.966 0.038 0.224
H 0.253 0.679 0.443
H 0.202 0.236 0.531
H 0.746 0.070 0.608
H 0.106 0.042 0.711
Au 0.417 0.202 0.795
Au 0.691 0.882 0.105
Au 0.885 0.710 0.310
Au 0.191 0.360 0.602
Cs has 9 to 13 H at 2.93–3.56 Å (uncounted ones from 3.63); Rb has 6 to 11 H at 2.73–3.31 Å (uncounted ones from 3.35); Zn has 2 or 3 H at 1.60–1.92 Å (uncounted ones from 1.93); Au has 1 H at 1.72–1.74 Å; H–H contacts of 0.75 Å.
Volume 15.79 Å³/atom. Energy +0.8 meV/atom.
By those neighbours, the Cs polyhedra share corners, edges and faces with one another and form sheets; the Rb polyhedra share corners, edges and faces with one another and form chains; the Zn polyhedra share corners with one another and form isolated groups; no two Au share an anion. All the bonds between cations and anions together form a three-dimensional network.

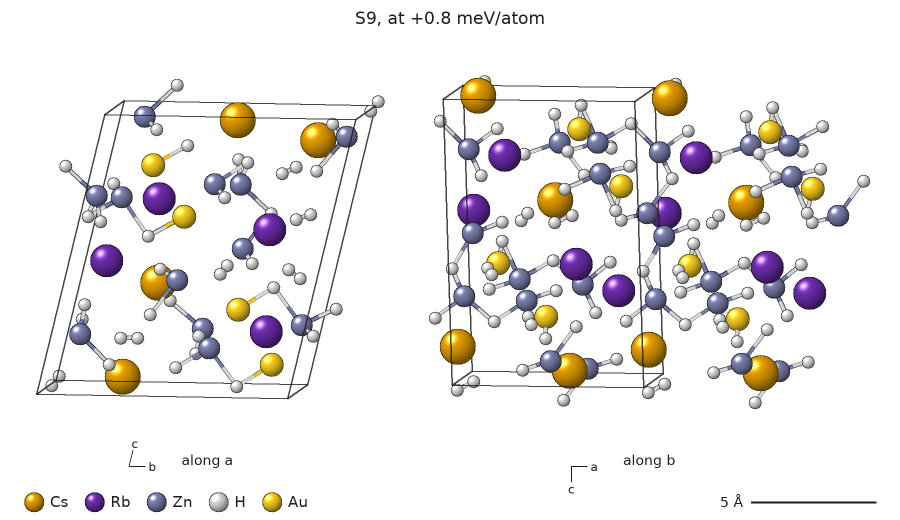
S9, at +0.8 meV/atom, seen along a (left) and along b (right), with its conventional cell outlined. The bonds of Cs and Rb are left out.

S10, with 60 atoms in the cell that was calculated:
P1; a 8.045, b 10.796, c 11.693, α 72.1, β 83.5, γ 78.6
Cs 0.575 0.503 0.961
Cs 0.613 0.781 0.519
Cs 0.514 0.310 0.373
Cs 0.050 0.087 0.421
Rb 0.322 0.791 0.197
Rb 0.804 0.293 0.692
Rb 0.088 0.276 0.002
Rb 0.050 0.798 0.884
Zn 0.035 0.544 0.704
Zn 0.011 0.449 0.405
Zn 0.779 0.619 0.156
Zn 0.092 0.532 0.180
Zn 0.347 0.468 0.725
Zn 0.610 0.133 0.982
Zn 0.547 0.046 0.209
Zn 0.513 0.954 0.909
Zn 0.260 0.110 0.671
Zn 0.575 0.044 0.683
Zn 0.864 0.966 0.224
Zn 0.120 0.621 0.477
H 0.097 0.035 0.929
H 0.825 0.326 0.189
H 0.419 0.774 0.788
H 0.807 0.261 0.186
H 0.011 0.043 0.961
H 0.395 0.723 0.765
H 0.888 0.481 0.795
H 0.402 0.328 0.872
H 0.187 0.571 0.786
H 0.137 0.383 0.285
H 0.938 0.519 0.089
H 0.359 0.869 0.946
H 0.493 0.196 0.106
H 0.519 0.528 0.690
H 0.761 0.223 0.945
H 0.716 0.764 0.015
H 0.245 0.592 0.094
H 0.613 0.552 0.196
H 0.240 0.860 0.608
H 0.890 0.912 0.645
H 0.625 0.532 0.434
H 0.938 0.851 0.631
H 0.227 0.810 0.580
H 0.536 0.548 0.459
H 0.399 0.985 0.300
H 0.941 0.823 0.362
H 0.705 0.061 0.296
H 0.636 0.898 0.787
H 0.421 0.018 0.602
H 0.857 0.364 0.436
H 0.986 0.682 0.590
H 0.023 0.042 0.181
H 0.284 0.695 0.446
H 0.197 0.249 0.527
H 0.713 0.114 0.589
H 0.095 0.041 0.708
Au 0.407 0.209 0.799
Au 0.714 0.877 0.092
Au 0.928 0.708 0.288
Au 0.201 0.368 0.597
Cs has 10 to 15 H at 2.92–3.53 Å (uncounted ones from 3.60); Rb has 6 to 12 H at 2.78–3.34 Å (uncounted ones from 3.43); Zn has 2 or 3 H at 1.60–1.92 Å (uncounted ones from 1.93); Au has 1 H at 1.72–1.73 Å; H–H contacts of 0.75 Å.
Volume 15.77 Å³/atom. Energy +1.0 meV/atom.
By those neighbours, the Cs polyhedra share corners, edges and faces with one another and form a three-dimensional network; the Rb polyhedra share corners and edges with one another and form isolated groups; the Zn polyhedra share corners with one another and form isolated groups; no two Au share an anion. All the bonds between cations and anions together form a three-dimensional network.

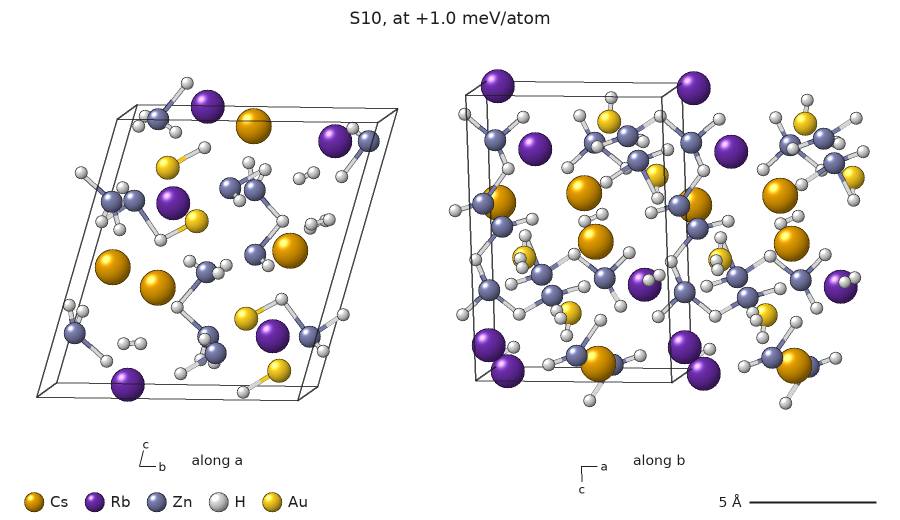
S10, at +1.0 meV/atom, seen along a (left) and along b (right), with its conventional cell outlined. The bonds of Cs and Rb are left out.

S11, with 60 atoms in the cell that was calculated:
P1; a 8.072, b 10.643, c 11.883, α 73.8, β 82.8, γ 75.4
Cs 0.009 0.808 0.876
Cs 0.097 0.269 0.022
Cs 0.563 0.501 0.973
Cs 0.053 0.064 0.436
Rb 0.283 0.804 0.197
Rb 0.808 0.287 0.694
Rb 0.638 0.740 0.587
Rb 0.510 0.332 0.386
Zn 0.026 0.549 0.707
Zn 0.994 0.447 0.415
Zn 0.750 0.619 0.171
Zn 0.069 0.537 0.195
Zn 0.341 0.463 0.730
Zn 0.615 0.134 0.975
Zn 0.494 0.084 0.186
Zn 0.507 0.948 0.914
Zn 0.275 0.105 0.669
Zn 0.592 0.021 0.694
Zn 0.796 0.974 0.247
Zn 0.089 0.625 0.484
H 0.107 0.998 0.980
H 0.796 0.328 0.209
H 0.401 0.767 0.806
H 0.788 0.260 0.208
H 0.019 0.014 0.009
H 0.382 0.715 0.781
H 0.862 0.506 0.785
H 0.415 0.325 0.867
H 0.175 0.565 0.796
H 0.128 0.386 0.296
H 0.920 0.515 0.109
H 0.350 0.872 0.949
H 0.492 0.228 0.079
H 0.506 0.526 0.693
H 0.776 0.208 0.937
H 0.688 0.759 0.030
H 0.217 0.595 0.109
H 0.588 0.552 0.209
H 0.447 0.881 0.387
H 0.250 0.841 0.622
H 0.607 0.564 0.436
H 0.228 0.789 0.600
H 0.398 0.828 0.416
H 0.515 0.580 0.460
H 0.305 0.062 0.228
H 0.854 0.835 0.384
H 0.617 0.085 0.297
H 0.640 0.872 0.798
H 0.442 0.996 0.610
H 0.848 0.358 0.446
H 0.984 0.699 0.604
H 0.958 0.042 0.212
H 0.245 0.698 0.437
H 0.215 0.243 0.527
H 0.745 0.073 0.610
H 0.105 0.046 0.706
Au 0.414 0.205 0.795
Au 0.684 0.880 0.104
Au 0.880 0.712 0.309
Au 0.197 0.367 0.599
Cs has 10 to 13 H at 2.94–3.55 Å (uncounted ones from 3.56); Rb has 6 to 13 H at 2.68–3.25 Å (uncounted ones from 3.25); Zn has 2 or 3 H at 1.60–1.93 Å; Au has 1 H at 1.73–1.74 Å; H–H contacts of 0.75 Å.
Volume 15.79 Å³/atom. Energy +1.1 meV/atom.
By those neighbours, the Cs polyhedra share corners, edges and faces with one another and form a three-dimensional network; the Rb polyhedra share corners and edges with one another and form isolated groups; the Zn polyhedra share corners with one another and form isolated groups; no two Au share an anion. All the bonds between cations and anions together form a three-dimensional network.

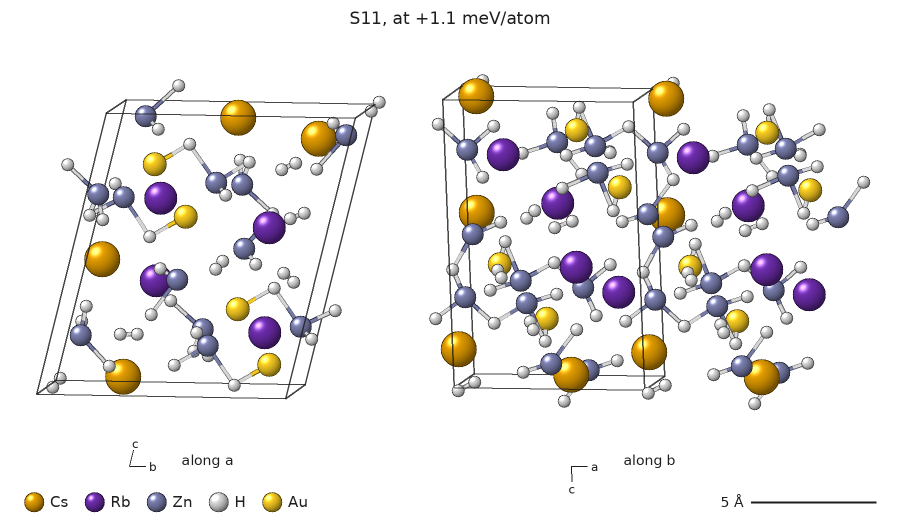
S11, at +1.1 meV/atom, seen along a (left) and along b (right), with its conventional cell outlined. The bonds of Cs and Rb are left out.

S15, with 60 atoms in the cell that was calculated:
P1; a 7.172, b 7.750, c 17.806, α 92.3, β 97.9, γ 93.0
Cs 0.552 0.720 0.445
Cs 0.013 0.686 0.202
Cs 0.632 0.212 0.508
Cs 0.665 0.244 0.239
Rb 0.064 0.731 0.952
Rb 0.516 0.693 0.705
Rb 0.077 0.214 0.983
Rb 0.133 0.254 0.743
Zn 0.237 0.946 0.586
Zn 0.004 0.699 0.603
Zn 0.201 0.484 0.541
Zn 0.402 0.991 0.862
Zn 0.449 0.454 0.907
Zn 0.631 0.237 0.839
Zn 0.737 0.952 0.071
Zn 0.507 0.707 0.094
Zn 0.689 0.489 0.026
Zn 0.951 0.985 0.369
Zn 0.986 0.449 0.414
Zn 0.182 0.234 0.352
H 0.768 0.402 0.665
H 0.939 0.661 0.778
H 0.788 0.015 0.724
H 0.889 0.588 0.795
H 0.723 0.336 0.688
H 0.832 0.964 0.695
H 0.140 0.861 0.663
H 0.117 0.516 0.631
H 0.463 0.945 0.599
H 0.488 0.075 0.783
H 0.514 0.419 0.814
H 0.175 0.992 0.854
H 0.160 0.172 0.587
H 0.784 0.692 0.607
H 0.428 0.498 0.563
H 0.473 0.764 0.858
H 0.850 0.242 0.832
H 0.220 0.446 0.890
H 0.264 0.353 0.144
H 0.450 0.605 0.261
H 0.349 0.959 0.259
H 0.403 0.539 0.283
H 0.212 0.280 0.161
H 0.392 0.912 0.228
H 0.651 0.870 0.150
H 0.622 0.525 0.119
H 0.965 0.957 0.082
H 0.048 0.071 0.292
H 0.070 0.416 0.324
H 0.724 0.977 0.351
H 0.663 0.179 0.075
H 0.289 0.705 0.100
H 0.918 0.496 0.043
H 0.034 0.760 0.368
H 0.403 0.240 0.349
H 0.759 0.436 0.391
Au 0.582 0.167 0.978
Au 0.558 0.776 0.955
Au 0.108 0.162 0.488
Au 0.078 0.770 0.466
Cs has 7 to 14 H at 2.86–3.43 Å; Rb has 7 to 14 H at 2.74–3.24 Å (uncounted ones from 3.31); Zn has 2 or 3 H at 1.59–1.87 Å; Au has 1 H at 1.73–1.74 Å; H–H contacts of 0.75 Å.
Volume 16.30 Å³/atom. Energy +1.2 meV/atom.
By those neighbours, the Cs polyhedra share corners, edges and faces with one another and form sheets; the Rb polyhedra share corners, edges and faces with one another and form sheets; the Zn polyhedra share corners with one another and form isolated groups; no two Au share an anion. All the bonds between cations and anions together form a three-dimensional network.

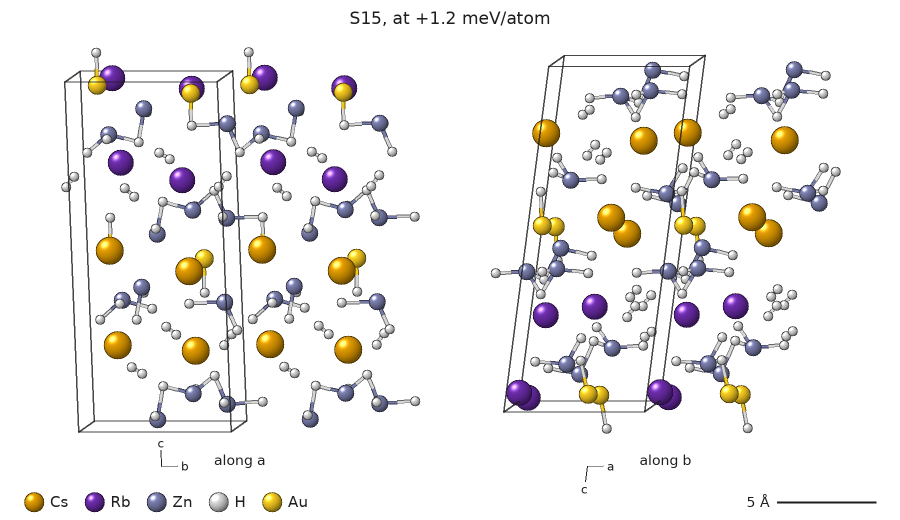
S15, at +1.2 meV/atom, seen along a (left) and along b (right), with its conventional cell outlined. The bonds of Cs and Rb are left out.

S30, with 60 atoms in the cell that was calculated:
P1; a 9.276, b 10.306, c 10.822, α 94.4, β 103.2, γ 97.9
Cs 0.598 0.245 0.556
Cs 0.526 0.826 0.571
Cs 0.597 0.746 0.057
Cs 0.525 0.327 0.072
Rb 0.032 0.652 0.439
Rb 0.091 0.920 0.189
Rb 0.033 0.152 0.940
Rb 0.090 0.420 0.688
Zn 0.855 0.306 0.351
Zn 0.810 0.058 0.349
Zn 0.945 0.075 0.585
Zn 0.268 0.265 0.277
Zn 0.179 0.997 0.544
Zn 0.314 0.012 0.780
Zn 0.855 0.808 0.853
Zn 0.809 0.559 0.848
Zn 0.944 0.575 0.084
Zn 0.268 0.764 0.775
Zn 0.178 0.497 0.043
Zn 0.313 0.514 0.279
H 0.716 0.733 0.372
H 0.441 0.910 0.255
H 0.554 0.035 0.024
H 0.408 0.840 0.257
H 0.683 0.663 0.374
H 0.617 0.048 0.082
H 0.698 0.181 0.308
H 0.760 0.012 0.485
H 0.835 0.417 0.458
H 0.425 0.888 0.819
H 0.364 0.059 0.645
H 0.288 0.155 0.170
H 0.849 0.883 0.700
H 0.799 0.943 0.239
H 0.912 0.184 0.688
H 0.275 0.191 0.429
H 0.324 0.628 0.389
H 0.212 0.888 0.441
H 0.719 0.241 0.869
H 0.439 0.401 0.756
H 0.509 0.525 0.544
H 0.404 0.331 0.758
H 0.685 0.171 0.871
H 0.573 0.537 0.602
H 0.698 0.684 0.809
H 0.759 0.512 0.983
H 0.837 0.918 0.960
H 0.425 0.390 0.320
H 0.363 0.560 0.143
H 0.286 0.654 0.668
H 0.848 0.380 0.198
H 0.796 0.446 0.737
H 0.911 0.683 0.187
H 0.274 0.689 0.928
H 0.327 0.126 0.891
H 0.211 0.388 0.941
Au 0.039 0.883 0.716
Au 0.085 0.189 0.413
Au 0.038 0.383 0.215
Au 0.084 0.688 0.912
Cs has 13 H at 2.86–3.35 Å; Rb has 7 H at 2.74–3.19 Å; Zn has 2 or 3 H at 1.59–1.87 Å; Au has 1 H at 1.73 Å; H–H contacts of 0.75 Å.
Volume 16.52 Å³/atom. Energy +1.9 meV/atom.
By those neighbours, the Cs polyhedra share edges with one another and form sheets; the Rb polyhedra share edges with one another and form chains; the Zn polyhedra share corners with one another and form isolated groups; no two Au share an anion. All the bonds between cations and anions together form a three-dimensional network.

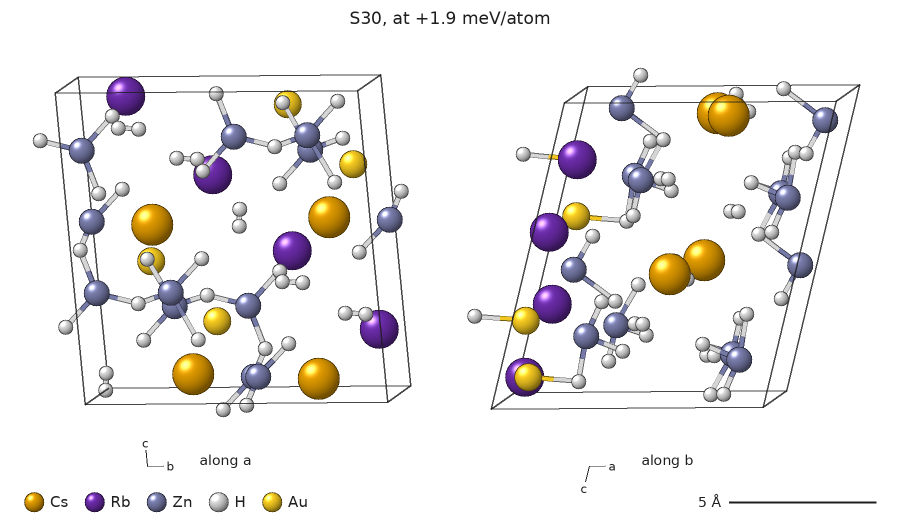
S30, at +1.9 meV/atom, seen along a (left) and along b (right), with its conventional cell outlined. The bonds of Cs and Rb are left out.

S33, with 30 atoms in the cell that was calculated:
P1; a 7.181, b 7.755, c 9.281, α 86.1, β 74.2, γ 87.2
Cs 0.197 0.679 0.587
Cs 0.601 0.245 0.514
Rb 0.909 0.202 0.022
Rb 0.891 0.720 0.080
Zn 0.341 0.944 0.844
Zn 0.592 0.700 0.799
Zn 0.340 0.480 0.934
Zn 0.459 0.978 0.257
Zn 0.458 0.442 0.168
Zn 0.207 0.222 0.303
H 0.884 0.367 0.710
H 0.839 0.642 0.429
H 0.943 0.008 0.551
H 0.908 0.571 0.395
H 0.952 0.295 0.677
H 0.873 0.962 0.615
H 0.509 0.864 0.687
H 0.503 0.518 0.749
H 0.123 0.948 0.826
H 0.291 0.058 0.414
H 0.295 0.404 0.353
H 0.677 0.974 0.277
H 0.418 0.172 0.838
H 0.816 0.696 0.787
H 0.129 0.486 0.901
H 0.381 0.750 0.264
H 0.982 0.224 0.316
H 0.670 0.436 0.201
Au 0.401 0.157 0.028
Au 0.399 0.765 0.074
Cs has 13 H at 2.86–3.36 Å; Rb has 7 H at 2.75–3.18 Å; Zn has 2 or 3 H at 1.59–1.87 Å; Au has 1 H at 1.73 Å; H–H contacts of 0.75 Å.
Volume 16.53 Å³/atom. Energy +1.9 meV/atom.
By those neighbours, the Cs polyhedra share edges with one another and form sheets; the Rb polyhedra share edges with one another and form chains; the Zn polyhedra share corners with one another and form isolated groups; no two Au share an anion. All the bonds between cations and anions together form a three-dimensional network.

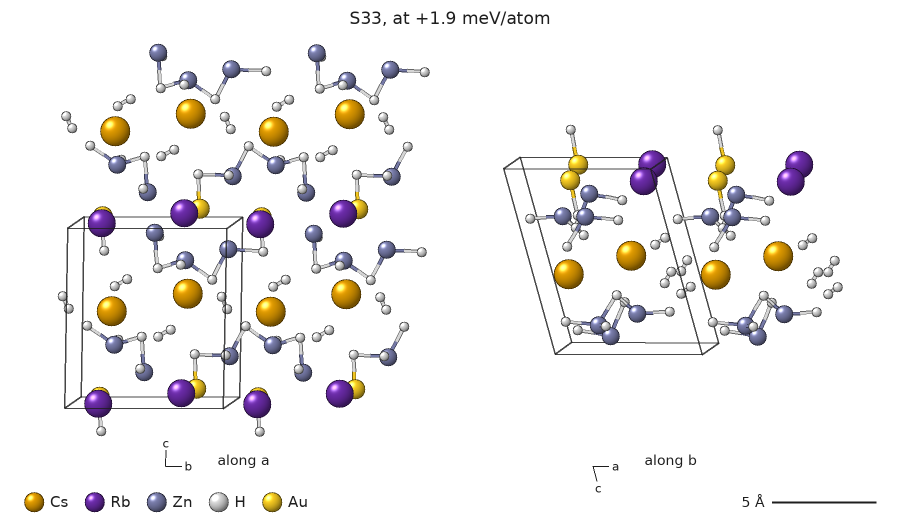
S33, at +1.9 meV/atom, seen along a (left) and along b (right), with its conventional cell outlined. The bonds of Cs and Rb are left out.

S54, with 60 atoms in the cell that was calculated:
P1; a 10.074, b 10.305, c 10.822, α 94.5, β 107.2, γ 110.4
Cs 0.994 0.342 0.545
Cs 0.517 0.439 0.681
Cs 0.587 0.551 0.227
Cs 0.516 0.934 0.180
Rb 0.085 0.131 0.845
Rb 0.594 0.050 0.739
Rb 0.024 0.864 0.063
Rb 0.088 0.630 0.349
Zn 0.844 0.117 0.061
Zn 0.798 0.343 0.046
Zn 0.929 0.394 0.875
Zn 0.261 0.867 0.845
Zn 0.177 0.091 0.534
Zn 0.309 0.145 0.364
Zn 0.842 0.626 0.563
Zn 0.803 0.853 0.544
Zn 0.937 0.897 0.375
Zn 0.263 0.370 0.345
Zn 0.167 0.590 0.033
Zn 0.302 0.639 0.865
H 0.708 0.623 0.977
H 0.435 0.312 0.951
H 0.507 0.740 0.707
H 0.401 0.365 0.932
H 0.674 0.676 0.959
H 0.636 0.267 0.242
H 0.686 0.161 0.027
H 0.745 0.367 0.886
H 0.822 0.997 0.942
H 0.421 0.325 0.382
H 0.363 0.122 0.525
H 0.281 0.990 0.960
H 0.835 0.540 0.707
H 0.790 0.449 0.156
H 0.887 0.262 0.759
H 0.272 0.939 0.694
H 0.312 0.530 0.760
H 0.212 0.216 0.654
H 0.675 0.097 0.491
H 0.434 0.824 0.462
H 0.574 0.247 0.270
H 0.401 0.878 0.445
H 0.630 0.140 0.470
H 0.569 0.758 0.679
H 0.687 0.674 0.530
H 0.753 0.870 0.382
H 0.820 0.511 0.440
H 0.417 0.820 0.882
H 0.352 0.620 0.026
H 0.284 0.492 0.461
H 0.841 0.039 0.211
H 0.788 0.965 0.644
H 0.903 0.770 0.256
H 0.267 0.446 0.195
H 0.320 0.038 0.258
H 0.201 0.716 0.152
Au 0.033 0.134 0.289
Au 0.078 0.855 0.618
Au 0.027 0.633 0.790
Au 0.074 0.352 0.117
Cs has 7 to 13 H at 2.84–3.33 Å (uncounted ones from 3.42); Rb has 7 or 14 H at 2.74–3.24 Å; Zn has 2 or 3 H at 1.58–1.87 Å; Au has 1 H at 1.73–1.74 Å; H–H contacts of 0.75 Å.
Volume 16.42 Å³/atom. Energy +2.2 meV/atom.
By those neighbours, the Cs polyhedra share corners, edges and faces with one another and form a three-dimensional network; the Rb polyhedra share corners, edges and faces with one another and form chains; the Zn polyhedra share corners with one another and form isolated groups; no two Au share an anion. All the bonds between cations and anions together form a three-dimensional network.

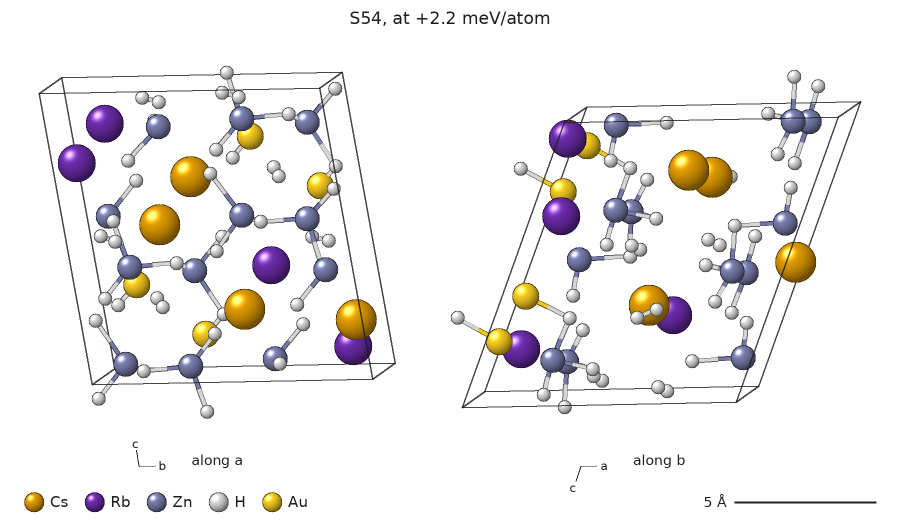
S54, at +2.2 meV/atom, seen along a (left) and along b (right), with its conventional cell outlined. The bonds of Cs and Rb are left out.

S69, with 60 atoms in the cell that was calculated:
P1; a 7.168, b 11.643, c 12.427, α 80.2, β 76.9, γ 80.0
Cs 0.093 0.310 0.588
Cs 0.805 0.045 0.366
Cs 0.398 0.862 0.621
Cs 0.400 0.367 0.116
Rb 0.091 0.098 0.888
Rb 0.099 0.592 0.388
Rb 0.111 0.817 0.095
Rb 0.802 0.548 0.858
Zn 0.659 0.049 0.106
Zn 0.411 0.946 0.249
Zn 0.665 0.772 0.292
Zn 0.546 0.359 0.378
Zn 0.540 0.138 0.694
Zn 0.797 0.964 0.735
Zn 0.653 0.553 0.607
Zn 0.397 0.454 0.750
Zn 0.647 0.278 0.797
Zn 0.549 0.859 0.878
Zn 0.548 0.635 0.191
Zn 0.799 0.460 0.235
H 0.097 0.823 0.475
H 0.181 0.077 0.455
H 0.059 0.737 0.775
H 0.114 0.064 0.510
H 0.030 0.803 0.528
H 0.137 0.172 0.219
H 0.491 0.085 0.225
H 0.502 0.882 0.365
H 0.877 0.062 0.113
H 0.716 0.824 0.758
H 0.707 0.029 0.619
H 0.333 0.348 0.363
H 0.579 0.668 0.494
H 0.186 0.948 0.258
H 0.877 0.792 0.305
H 0.612 0.244 0.492
H 0.021 0.963 0.726
H 0.332 0.111 0.682
H 0.094 0.339 0.965
H 0.142 0.596 0.967
H 0.065 0.227 0.226
H 0.071 0.579 0.020
H 0.027 0.321 0.019
H 0.129 0.682 0.767
H 0.486 0.591 0.726
H 0.482 0.389 0.868
H 0.869 0.567 0.616
H 0.719 0.321 0.261
H 0.712 0.524 0.117
H 0.330 0.848 0.872
H 0.573 0.167 0.998
H 0.171 0.461 0.759
H 0.855 0.302 0.813
H 0.635 0.742 0.985
H 0.023 0.457 0.230
H 0.335 0.617 0.178
Au 0.600 0.065 0.907
Au 0.591 0.348 0.581
Au 0.602 0.564 0.406
Au 0.608 0.844 0.077
Cs has 7 to 14 H at 2.86–3.38 Å; Rb has 7 or 13 H at 2.74–3.25 Å; Zn has 2 or 3 H at 1.59–1.87 Å; Au has 1 H at 1.73–1.74 Å; H–H contacts of 0.75 Å.
Volume 16.43 Å³/atom. Energy +2.5 meV/atom.
By those neighbours, the Cs polyhedra share corners, edges and faces with one another and form chains; the Rb polyhedra share corners and edges with one another and form sheets; the Zn polyhedra share corners with one another and form isolated groups; no two Au share an anion. All the bonds between cations and anions together form a three-dimensional network.

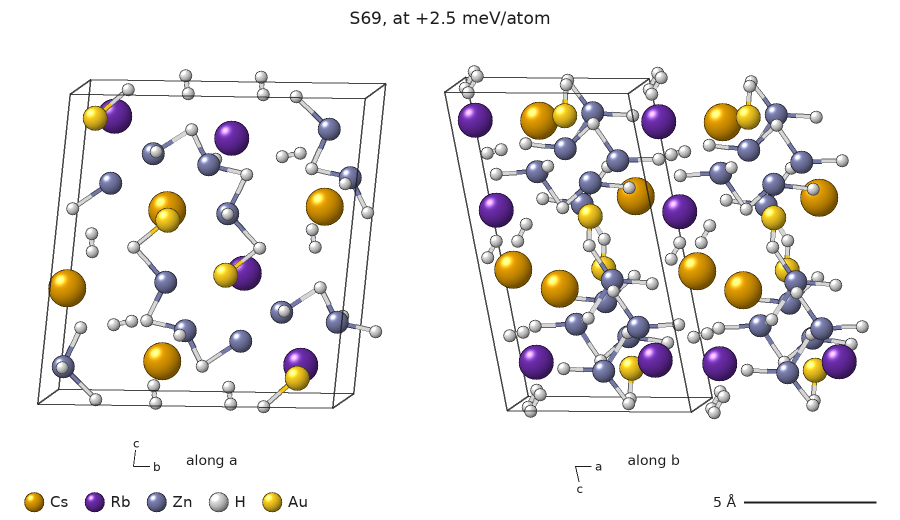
S69, at +2.5 meV/atom, seen along a (left) and along b (right), with its conventional cell outlined. The bonds of Cs and Rb are left out.

S148, with 30 atoms in the cell that was calculated:
P1; a 7.237, b 7.798, c 9.132, α 86.5, β 73.7, γ 87.3
Cs 0.905 0.715 0.103
Cs 0.204 0.681 0.579
Rb 0.902 0.205 0.993
Rb 0.604 0.230 0.499
Zn 0.359 0.940 0.829
Zn 0.604 0.692 0.785
Zn 0.352 0.475 0.918
Zn 0.447 0.984 0.251
Zn 0.454 0.438 0.164
Zn 0.193 0.224 0.292
H 0.882 0.406 0.656
H 0.865 0.835 0.450
H 0.911 0.063 0.657
H 0.948 0.885 0.402
H 0.955 0.352 0.602
H 0.819 0.020 0.698
H 0.528 0.857 0.670
H 0.518 0.513 0.730
H 0.144 0.949 0.812
H 0.270 0.062 0.409
H 0.279 0.404 0.346
H 0.659 0.994 0.273
H 0.449 0.163 0.817
H 0.825 0.688 0.780
H 0.144 0.478 0.883
H 0.385 0.753 0.257
H 0.970 0.226 0.301
H 0.658 0.422 0.205
Au 0.404 0.156 0.014
Au 0.408 0.761 0.064
Cs has 7 or 12 H at 2.83–3.29 Å; Rb has 6 or 12 H at 2.75–3.31 Å (uncounted ones from 3.34); Zn has 2 or 3 H at 1.58–1.87 Å; Au has 1 H at 1.73 Å; H–H contacts of 0.75 Å.
Volume 16.45 Å³/atom. Energy +4.8 meV/atom.
By those neighbours, the Cs polyhedra share edges and faces with one another and form chains; the Rb polyhedra share corners and faces with one another and form chains; the Zn polyhedra share corners with one another and form isolated groups; no two Au share an anion. All the bonds between cations and anions together form a three-dimensional network.

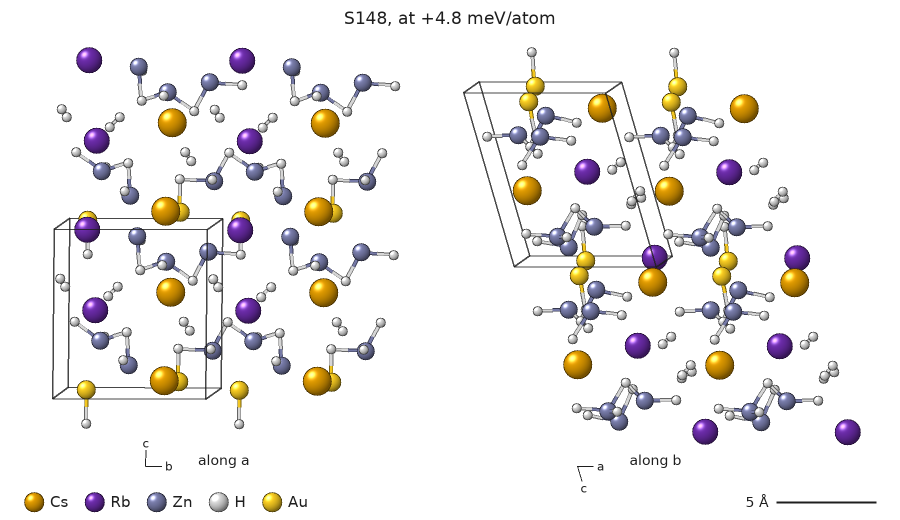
S148, at +4.8 meV/atom, seen along a (left) and along b (right), with its conventional cell outlined. The bonds of Cs and Rb are left out.

S204, with 30 atoms in the cell that was calculated:
P1; a 7.507, b 7.813, c 8.870, α 87.0, β 78.6, γ 80.1
Cs 0.720 0.289 0.366
Cs 0.303 0.728 0.722
Rb 0.899 0.772 0.195
Rb 0.125 0.246 0.892
Zn 0.752 0.002 0.864
Zn 0.611 0.299 0.782
Zn 0.677 0.487 0.981
Zn 0.272 0.016 0.224
Zn 0.347 0.531 0.106
Zn 0.413 0.719 0.306
H 0.891 0.703 0.577
H 0.042 0.327 0.568
H 0.536 0.019 0.576
H 0.130 0.322 0.511
H 0.979 0.701 0.520
H 0.493 0.995 0.512
H 0.764 0.121 0.692
H 0.751 0.452 0.780
H 0.958 0.950 0.899
H 0.261 0.897 0.396
H 0.272 0.567 0.308
H 0.065 0.068 0.189
H 0.664 0.802 0.842
H 0.448 0.350 0.686
H 0.852 0.465 0.063
H 0.359 0.217 0.246
H 0.576 0.667 0.401
H 0.172 0.553 0.024
Au 0.520 0.820 0.023
Au 0.503 0.199 0.064
Cs has 9 H at 2.97–3.34 Å; Rb has 6 H at 2.70–3.07 Å; Zn has 2 or 3 H at 1.60–1.83 Å; Au has 1 H at 1.75 Å; H–H contacts of 0.75 Å.
Volume 16.74 Å³/atom. Energy +7.7 meV/atom.
By those neighbours, the Cs polyhedra share edges with one another and form chains; the Rb polyhedra share edges with one another and form chains; the Zn polyhedra share corners with one another and form isolated groups; no two Au share an anion. All the bonds between cations and anions together form isolated groups and a three-dimensional network.

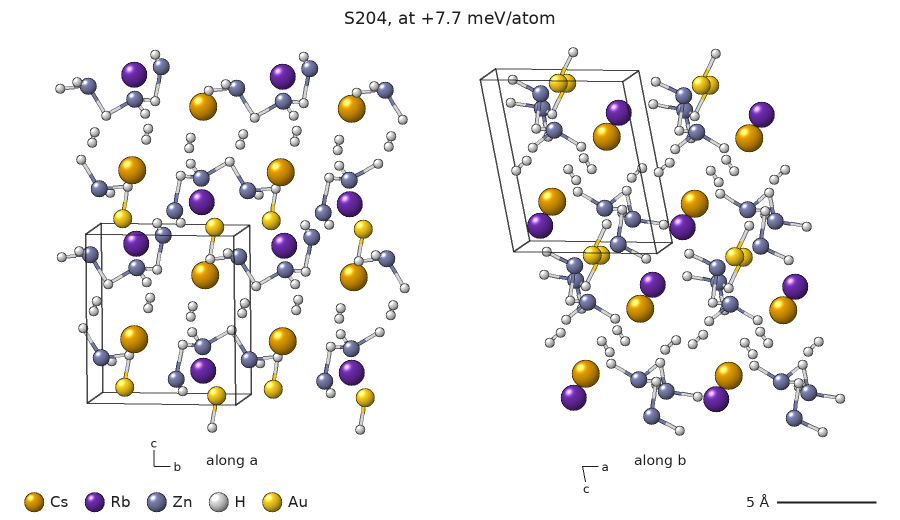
S204, at +7.7 meV/atom, seen along a (left) and along b (right), with its conventional cell outlined. The bonds of Cs and Rb are left out.

The lowest state's formation energy from the elements is -0.082 eV per atom. It lies at +96.0 meV/atom against the lowest mixture of the competing phases that were tried. At 0 K in this potential, CsRbZn3AuH9 is unstable against decomposition into Cs2ZnH4, Rb2ZnH4, Zn2Au and H2. In this potential, at 100, 200, 300 and 450 K CsRbZn3AuH9 is unstable, and would split into Cs2ZnH4, Rb2ZnH4, Zn2Au and H2 gas; at 600 K it is unstable, and would split into Cs2ZnH4, Rb3ZnH5, Zn2Au, Zn3Au and H2 gas; at 750 K it is unstable, and would split into Cs, Cs3Rb8, Zn3Au and H2 gas; at 900 K it is unstable, and would split into Cs, CsRb2, Zn3Au and H2 gas.
